# The orderings of Na15TaVSbO15 on framework F3

The nominal charges in Na15TaVSbO15 are Na +1, Ta +5, V +5, Sb +5 and O -2. This lists ways in which its elements can be arranged on one framework, each relaxed, atoms and cell together. These energies come from a learned interatomic potential, not from DFT, and are for static structures at zero pressure.

Framework F3 was taken from state S3. In its cell of 33 atoms, V, Sb and Ta share sites, which gives 6 arrangements. With the shared sites taken as alike it has space group P1, and 1 symmetry operations map the cell on itself. Symmetry leaves 6 distinct ones, and all were relaxed.

The mean cell, in Å and degrees: a 5.679, b 9.735, c 9.776, α 61.6, β 74.1, γ 73.7
Its other atoms, in fractional coordinates:
Na 0.761 0.598 0.926
Na 0.283 0.463 0.088
Na 0.115 0.977 0.248
Na 0.400 0.650 0.240
Na 0.376 0.966 0.950
Na 0.414 0.251 0.650
Na 0.926 0.120 0.779
Na 0.578 0.448 0.786
Na 0.107 0.282 0.946
Na 0.086 0.624 0.622
Na 0.925 0.796 0.099
Na 0.558 0.802 0.423
Na 0.279 0.104 0.437
Na 0.763 0.967 0.564
Na 0.846 0.258 0.254
O 0.947 0.050 0.029
O 0.037 0.537 0.288
O 0.262 0.201 0.174
O 0.841 0.233 0.501
O 0.538 0.525 0.498
O 0.644 0.711 0.681
O 0.524 0.192 0.890
O 0.688 0.341 0.035
O 0.516 0.879 0.176
O 0.685 0.047 0.312
O 0.001 0.393 0.638
O 0.173 0.859 0.572
O 0.333 0.002 0.701
O 0.167 0.598 0.847
O 0.353 0.727 0.971
The shared sites:
1 0.859 0.427 0.477
2 0.609 0.133 0.098
3 0.324 0.783 0.755

Each line gives the elements on the shared sites in that order, the space group before relaxing if it isn't P1, the number of arrangements that symmetry makes the same as this one, the relaxed volume in Å³/atom, and the energy in meV per atom above the lowest state of Na15TaVSbO15 that the search found. 

Sb Ta V, ×1, 13.54, +64.0
Ta Sb V, ×1, 13.53, +48.8
Ta V Sb, ×1, 13.78, +97.0
V Ta Sb, ×1, 13.60, +9.8
Sb V Ta, ×1, 13.75, +106.4
V Sb Ta, ×1, 13.58, +3.0

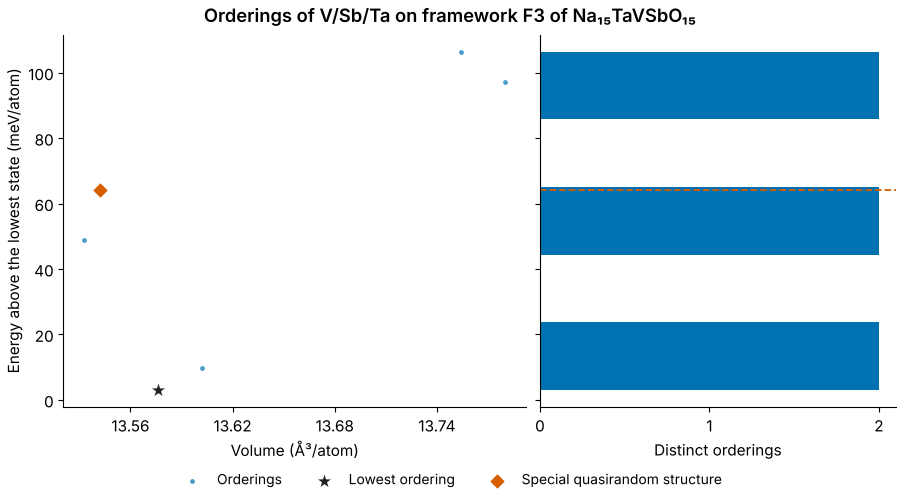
The 6 distinct orderings of V/Sb/Ta in the 33-atom cell of framework F3 lie from +3.0 to +106.4 meV/atom once relaxed. The special quasirandom structure lies at +64.0. The mean over all arrangements is +54.8.
